# Photoelasticity: Mn2Cu2Sn2O9, polymorph F1

The nominal charges in Mn2Cu2Sn2O9 are Mn +4, Cu +1, Sn +4 and O -2.

The state of this polymorph that was run is F1-1.

The modes are from r²SCAN+rVV10 with a Hubbard U of 4.14 eV on Cu and 5.55 eV on Mn, and the response to a field from HSE06, in our DFT code. The log of the vibrations tells of the spins and the U.

A strain changes the refractive indices. The photoelastic tensor p is the slope of the inverse of ε∞ against the strain.

The relaxed cell was strained in each of the six ways, in both senses, with the atoms held at their fractional places. The stress in GPa, positive in tension, and the forces in eV/Å are from r²SCAN+rVV10 with a Hubbard U of 4.14 eV on Cu and 5.55 eV on Mn on a mesh of 7×5×5 k-points. ε∞ is from HSE06 on a mesh of 4×3×3. Shears are engineering strains, and tensors are listed as xx, yy, zz, yz, xz and xy. Our DFT code returned:

```
strain xx +1%
stress 3.4997 1.1138 1.3800 -0.0712 -0.0215 0.1661
ε∞ 5.110269 4.481949 4.724155 -0.252878 -0.058748 0.066210
O1 0.02395 0.07151 0.00837
O2 0.01395 -0.06339 0.08555
O3 0.00152 -0.03998 0.00399
O4 -0.02395 -0.07151 -0.00837
O5 -0.00615 0.03999 0.02403
O6 0.06782 0.02035 0.05001
O7 0.00883 -0.02485 0.04320
O8 0.00615 -0.03999 -0.02403
O9 -0.01395 0.06339 -0.08555
O10 0.09656 0.00121 -0.00482
O11 -0.00152 0.03998 -0.00399
O12 -0.06782 -0.02035 -0.05001
O13 -0.09656 -0.00121 0.00482
O14 -0.09095 0.05242 -0.01274
O15 -0.00915 -0.01575 -0.00547
O16 -0.00883 0.02485 -0.04320
O17 0.00915 0.01575 0.00547
O18 0.09095 -0.05242 0.01274
Mn1 -0.03365 -0.02216 0.02793
Mn2 0.00000 0.00000 0.00000
Mn3 0.03365 0.02216 -0.02793
Mn4 0.00000 0.00000 0.00000
Cu1 0.03117 0.04165 -0.00632
Cu2 -0.01702 -0.00342 0.00067
Cu3 0.01702 0.00342 -0.00067
Cu4 -0.03117 -0.04165 0.00632
Sn1 0.01109 -0.06996 0.00562
Sn2 -0.01109 0.06996 -0.00562
Sn3 -0.03154 0.09102 0.04525
Sn4 0.03154 -0.09102 -0.04525

strain xx -1%
stress -3.7471 -1.1860 -1.5021 0.0803 0.0292 -0.1796
ε∞ 4.970450 4.447508 4.676505 -0.244666 -0.058604 0.058978
O1 -0.02926 -0.08068 -0.00895
O2 -0.01282 0.07118 -0.09861
O3 0.00513 0.04086 -0.00171
O4 0.02926 0.08068 0.00895
O5 0.00237 -0.04705 -0.02858
O6 -0.06883 -0.02748 -0.05089
O7 -0.00848 0.02797 -0.04971
O8 -0.00237 0.04705 0.02858
O9 0.01282 -0.07118 0.09861
O10 -0.09496 0.00352 0.00701
O11 -0.00513 -0.04086 0.00171
O12 0.06883 0.02748 0.05089
O13 0.09496 -0.00352 -0.00701
O14 0.09905 -0.05065 0.01405
O15 0.01427 0.02115 0.00616
O16 0.00848 -0.02797 0.04971
O17 -0.01427 -0.02115 -0.00616
O18 -0.09905 0.05065 -0.01405
Mn1 0.03570 0.02235 -0.03087
Mn2 0.00000 0.00000 0.00000
Mn3 -0.03570 -0.02235 0.03087
Mn4 0.00000 0.00000 0.00000
Cu1 -0.03071 -0.04376 0.00739
Cu2 0.01219 0.00610 0.00132
Cu3 -0.01219 -0.00610 -0.00132
Cu4 0.03071 0.04376 -0.00739
Sn1 -0.01150 0.07689 -0.00285
Sn2 0.01150 -0.07689 0.00285
Sn3 0.03151 -0.09954 -0.05100
Sn4 -0.03151 0.09954 0.05100

strain yy +1%
stress 1.1085 3.0496 1.2543 -0.1719 -0.0058 0.1504
ε∞ 5.050636 4.494752 4.710633 -0.255783 -0.060025 0.063467
O1 -0.03610 0.01628 0.00202
O2 -0.00241 -0.01134 0.02285
O3 -0.02555 0.07097 -0.04061
O4 0.03610 -0.01628 -0.00202
O5 0.01060 0.04624 -0.00507
O6 -0.01757 0.02036 0.02052
O7 -0.00845 0.05243 0.00382
O8 -0.01060 -0.04624 0.00507
O9 0.00241 0.01134 -0.02285
O10 0.07328 0.02767 0.01566
O11 0.02555 -0.07097 0.04061
O12 0.01757 -0.02036 -0.02052
O13 -0.07328 -0.02767 -0.01566
O14 0.01780 0.13038 0.00793
O15 0.00284 0.09962 -0.05154
O16 0.00845 -0.05243 -0.00382
O17 -0.00284 -0.09962 0.05154
O18 -0.01780 -0.13038 -0.00793
Mn1 -0.01245 -0.00120 -0.01832
Mn2 0.00000 0.00000 0.00000
Mn3 0.01245 0.00120 0.01832
Mn4 0.00000 0.00000 0.00000
Cu1 0.00674 -0.05550 -0.03232
Cu2 -0.00446 -0.00829 0.00286
Cu3 0.00446 0.00829 -0.00286
Cu4 -0.00674 0.05550 0.03232
Sn1 -0.02977 -0.03519 -0.04362
Sn2 0.02977 0.03519 0.04362
Sn3 -0.06011 -0.10790 0.01016
Sn4 0.06011 0.10790 -0.01016

strain yy -1%
stress -1.1916 -3.2702 -1.3429 0.1962 0.0039 -0.1618
ε∞ 5.027442 4.433927 4.689578 -0.240858 -0.057339 0.061580
O1 0.04068 -0.01114 -0.00259
O2 0.00335 0.00587 -0.02666
O3 0.02883 -0.08117 0.04999
O4 -0.04068 0.01114 0.00259
O5 -0.01415 -0.04595 0.00773
O6 0.02122 -0.01701 -0.01798
O7 0.00936 -0.06364 0.00390
O8 0.01415 0.04595 -0.00773
O9 -0.00335 -0.00587 0.02666
O10 -0.08260 -0.02811 -0.01779
O11 -0.02883 0.08117 -0.04999
O12 -0.02122 0.01701 0.01798
O13 0.08260 0.02811 0.01779
O14 -0.01794 -0.13586 -0.00867
O15 -0.00417 -0.11777 0.05986
O16 -0.00936 0.06364 -0.00390
O17 0.00417 0.11777 -0.05986
O18 0.01794 0.13586 0.00867
Mn1 0.01344 0.00126 0.02044
Mn2 0.00000 0.00000 0.00000
Mn3 -0.01344 -0.00126 -0.02044
Mn4 0.00000 0.00000 0.00000
Cu1 -0.00433 0.06141 0.03609
Cu2 0.00271 0.00694 -0.00395
Cu3 -0.00271 -0.00694 0.00395
Cu4 0.00433 -0.06141 -0.03609
Sn1 0.03135 0.03330 0.04851
Sn2 -0.03135 -0.03330 -0.04851
Sn3 0.06691 0.12406 -0.01558
Sn4 -0.06691 -0.12406 0.01558

strain zz +1%
stress 1.3806 1.2496 3.0084 -0.2450 -0.0669 -0.0318
ε∞ 5.055738 4.473833 4.738035 -0.257125 -0.061547 0.064283
O1 -0.00391 0.04773 0.01092
O2 0.01185 -0.04600 0.07980
O3 -0.00382 0.00766 -0.02882
O4 0.00391 -0.04773 -0.01092
O5 -0.00268 0.02996 0.02662
O6 0.01949 -0.00584 0.08794
O7 0.00565 -0.00748 0.03190
O8 0.00268 -0.02996 -0.02662
O9 -0.01185 0.04600 -0.07980
O10 0.00603 -0.05082 0.04187
O11 0.00382 -0.00766 0.02882
O12 -0.01949 0.00584 -0.08794
O13 -0.00603 0.05082 -0.04187
O14 -0.03759 0.00521 0.00936
O15 -0.02754 0.01409 -0.02883
O16 -0.00565 0.00748 -0.03190
O17 0.02754 -0.01409 0.02883
O18 0.03759 -0.00521 -0.00936
Mn1 0.01837 -0.01474 0.00643
Mn2 0.00000 0.00000 0.00000
Mn3 -0.01837 0.01474 -0.00643
Mn4 0.00000 0.00000 0.00000
Cu1 0.00981 -0.00577 0.02184
Cu2 -0.02299 0.00660 0.04674
Cu3 0.02299 -0.00660 -0.04674
Cu4 -0.00981 0.00577 -0.02184
Sn1 0.03405 0.00457 0.04216
Sn2 -0.03405 -0.00457 -0.04216
Sn3 0.00507 0.02783 -0.09517
Sn4 -0.00507 -0.02783 0.09517

strain zz -1%
stress -1.5011 -1.3473 -3.1531 0.2606 0.0726 0.0496
ε∞ 5.022835 4.454709 4.662980 -0.240052 -0.056059 0.060899
O1 0.00663 -0.05346 -0.01526
O2 -0.01216 0.05016 -0.07498
O3 0.00495 -0.01008 0.03038
O4 -0.00663 0.05346 0.01526
O5 0.00167 -0.03291 -0.02404
O6 -0.01972 0.00597 -0.09197
O7 -0.00566 0.00777 -0.03255
O8 -0.00167 0.03291 0.02404
O9 0.01216 -0.05016 0.07498
O10 -0.01177 0.06116 -0.03527
O11 -0.00495 0.01008 -0.03038
O12 0.01972 -0.00597 0.09197
O13 0.01177 -0.06116 0.03527
O14 0.04647 -0.00254 -0.01267
O15 0.02649 -0.01308 0.02554
O16 0.00566 -0.00777 0.03255
O17 -0.02649 0.01308 -0.02554
O18 -0.04647 0.00254 0.01267
Mn1 -0.02043 0.01374 -0.00759
Mn2 0.00000 0.00000 0.00000
Mn3 0.02043 -0.01374 0.00759
Mn4 0.00000 0.00000 0.00000
Cu1 -0.00883 0.00516 -0.03556
Cu2 0.02325 -0.00644 -0.04951
Cu3 -0.02325 0.00644 0.04951
Cu4 0.00883 -0.00516 0.03556
Sn1 -0.03878 -0.00543 -0.04601
Sn2 0.03878 0.00543 0.04601
Sn3 -0.00787 -0.02842 0.10685
Sn4 0.00787 0.02842 -0.10685

strain yz +2%
stress -0.2113 -0.4333 -0.6053 2.2515 -0.1382 -0.0688
ε∞ 5.023337 4.440487 4.676157 -0.219132 -0.060116 0.060476
O1 -0.15743 -0.00736 0.13832
O2 -0.02120 0.09158 -0.13295
O3 -0.06168 -0.05993 0.01403
O4 0.15743 0.00736 -0.13832
O5 0.09635 -0.01673 0.08833
O6 -0.13577 0.00369 0.00654
O7 -0.01063 -0.02184 -0.00067
O8 -0.09635 0.01673 -0.08833
O9 0.02120 -0.09158 0.13295
O10 0.03914 0.04314 -0.11309
O11 0.06168 0.05993 -0.01403
O12 0.13577 -0.00369 -0.00654
O13 -0.03914 -0.04314 0.11309
O14 -0.05531 -0.00046 0.03749
O15 -0.04050 -0.10647 0.02203
O16 0.01063 0.02184 0.00067
O17 0.04050 0.10647 -0.02203
O18 0.05531 0.00046 -0.03749
Mn1 -0.05093 -0.05996 -0.03930
Mn2 0.00000 0.00000 0.00000
Mn3 0.05093 0.05996 0.03930
Mn4 0.00000 0.00000 0.00000
Cu1 -0.02698 -0.08856 -0.00749
Cu2 0.03625 -0.01895 0.01617
Cu3 -0.03625 0.01895 -0.01617
Cu4 0.02698 0.08856 0.00749
Sn1 0.16327 -0.10271 0.00256
Sn2 -0.16327 0.10271 -0.00256
Sn3 0.02646 0.07858 0.09007
Sn4 -0.02646 -0.07858 -0.09007

strain yz -2%
stress 0.0912 0.3027 0.4053 -2.2400 0.1367 0.0863
ε∞ 5.056399 4.490083 4.724285 -0.279086 -0.056906 0.064799
O1 0.16633 0.00534 -0.14136
O2 0.02331 -0.09009 0.12196
O3 0.06258 0.05164 0.00011
O4 -0.16633 -0.00534 0.14136
O5 -0.09775 0.01224 -0.08134
O6 0.13845 -0.00554 -0.00809
O7 0.01253 0.01179 0.00229
O8 0.09775 -0.01224 0.08134
O9 -0.02331 0.09009 -0.12196
O10 -0.04514 -0.03146 0.10944
O11 -0.06258 -0.05164 -0.00011
O12 -0.13845 0.00554 0.00809
O13 0.04514 0.03146 -0.10944
O14 0.06358 -0.00223 -0.04221
O15 0.03833 0.10107 -0.02055
O16 -0.01253 -0.01179 -0.00229
O17 -0.03833 -0.10107 0.02055
O18 -0.06358 0.00223 0.04221
Mn1 0.04829 0.06268 0.04269
Mn2 0.00000 0.00000 0.00000
Mn3 -0.04829 -0.06268 -0.04269
Mn4 0.00000 0.00000 0.00000
Cu1 0.02475 0.09037 0.00887
Cu2 -0.03618 0.02044 -0.01870
Cu3 0.03618 -0.02044 0.01870
Cu4 -0.02475 -0.09037 -0.00887
Sn1 -0.16733 0.10364 -0.00316
Sn2 0.16733 -0.10364 0.00316
Sn3 -0.01707 -0.07392 -0.08010
Sn4 0.01707 0.07392 0.08010

strain xz +2%
stress -0.1804 -0.0437 -0.2487 -0.1069 2.5108 -0.0693
ε∞ 5.033380 4.453894 4.688875 -0.250245 -0.041468 0.070474
O1 0.04457 -0.15670 -0.06308
O2 0.21594 0.01009 0.02918
O3 0.00533 -0.07712 0.01308
O4 -0.04457 0.15670 0.06308
O5 0.05355 0.09588 0.02513
O6 0.08768 -0.14037 -0.01153
O7 0.11508 -0.00106 0.02594
O8 -0.05355 -0.09588 -0.02513
O9 -0.21594 -0.01009 -0.02918
O10 -0.03725 0.02449 0.06931
O11 -0.00533 0.07712 -0.01308
O12 -0.08768 0.14037 0.01153
O13 0.03725 -0.02449 -0.06931
O14 -0.00098 -0.08030 -0.10949
O15 -0.01401 -0.02320 -0.01385
O16 -0.11508 0.00106 -0.02594
O17 0.01401 0.02320 0.01385
O18 0.00098 0.08030 0.10949
Mn1 0.07833 -0.01868 0.05367
Mn2 0.00000 0.00000 0.00000
Mn3 -0.07833 0.01868 -0.05367
Mn4 0.00000 0.00000 0.00000
Cu1 -0.02954 -0.00553 0.00470
Cu2 -0.03686 0.02534 -0.08182
Cu3 0.03686 -0.02534 0.08182
Cu4 0.02954 0.00553 -0.00470
Sn1 -0.13413 0.11530 0.15225
Sn2 0.13413 -0.11530 -0.15225
Sn3 0.15892 -0.06282 0.03278
Sn4 -0.15892 0.06282 -0.03278

strain xz -2%
stress -0.0789 -0.0216 0.0293 0.1700 -2.4935 0.0792
ε∞ 5.041698 4.474899 4.709225 -0.245031 -0.075504 0.053961
O1 -0.04774 0.13306 0.05810
O2 -0.21448 0.01071 -0.05333
O3 -0.00645 0.08106 -0.01140
O4 0.04774 -0.13306 -0.05810
O5 -0.05527 -0.10502 -0.02959
O6 -0.09635 0.12598 0.00506
O7 -0.11559 0.00633 -0.03668
O8 0.05527 0.10502 0.02959
O9 0.21448 -0.01071 0.05333
O10 0.02922 -0.01346 -0.06249
O11 0.00645 -0.08106 0.01140
O12 0.09635 -0.12598 -0.00506
O13 -0.02922 0.01346 0.06249
O14 0.02026 0.08250 0.11181
O15 0.01194 0.02846 0.01227
O16 0.11559 -0.00633 0.03668
O17 -0.01194 -0.02846 -0.01227
O18 -0.02026 -0.08250 -0.11181
Mn1 -0.07517 0.01970 -0.05776
Mn2 0.00000 0.00000 0.00000
Mn3 0.07517 -0.01970 0.05776
Mn4 0.00000 0.00000 0.00000
Cu1 0.02684 0.00374 -0.00203
Cu2 0.04048 -0.02637 0.08133
Cu3 -0.04048 0.02637 -0.08133
Cu4 -0.02684 -0.00374 0.00203
Sn1 0.12117 -0.10831 -0.15883
Sn2 -0.12117 0.10831 0.15883
Sn3 -0.15513 0.05515 -0.02376
Sn4 0.15513 -0.05515 0.02376

strain xy +2%
stress 0.2780 0.2588 -0.1303 -0.0635 -0.0711 1.8349
ε∞ 5.051139 4.473784 4.705514 -0.253413 -0.043994 0.080031
O1 0.11978 -0.04259 -0.09474
O2 -0.15062 -0.00491 -0.00843
O3 -0.06304 -0.00443 -0.04964
O4 -0.11978 0.04259 0.09474
O5 0.08202 0.04917 0.05459
O6 0.05852 0.00271 -0.10155
O7 -0.02371 -0.01821 -0.01269
O8 -0.08202 -0.04917 -0.05459
O9 0.15062 0.00491 0.00843
O10 0.03271 0.14842 -0.00387
O11 0.06304 0.00443 0.04964
O12 -0.05852 -0.00271 0.10155
O13 -0.03271 -0.14842 0.00387
O14 0.09937 0.02486 -0.02875
O15 -0.00508 -0.00352 -0.00774
O16 0.02371 0.01821 0.01269
O17 0.00508 0.00352 0.00774
O18 -0.09937 -0.02486 0.02875
Mn1 0.01043 -0.02377 -0.01671
Mn2 0.00000 0.00000 0.00000
Mn3 -0.01043 0.02377 0.01671
Mn4 0.00000 0.00000 0.00000
Cu1 0.05459 -0.00316 -0.03571
Cu2 -0.06107 0.02073 0.03852
Cu3 0.06107 -0.02073 -0.03852
Cu4 -0.05459 0.00316 0.03571
Sn1 -0.14229 -0.03829 0.10481
Sn2 0.14229 0.03829 -0.10481
Sn3 0.20942 -0.09325 0.01714
Sn4 -0.20942 0.09325 -0.01714

strain xy -2%
stress -0.4132 -0.3673 0.0327 0.0907 0.0769 -1.8649
ε∞ 5.025579 4.454595 4.693408 -0.242815 -0.072971 0.044792
O1 -0.12087 0.02536 0.09026
O2 0.14999 0.01576 -0.00174
O3 0.06634 -0.00047 0.05565
O4 0.12087 -0.02536 -0.09026
O5 -0.09434 -0.05980 -0.06050
O6 -0.05759 -0.01445 0.10004
O7 0.02159 0.02189 0.00810
O8 0.09434 0.05980 0.06050
O9 -0.14999 -0.01576 0.00174
O10 -0.04462 -0.14544 0.00291
O11 -0.06634 0.00047 -0.05565
O12 0.05759 0.01445 -0.10004
O13 0.04462 0.14544 -0.00291
O14 -0.10217 -0.03216 0.02970
O15 0.01123 0.01104 0.01007
O16 -0.02159 -0.02189 -0.00810
O17 -0.01123 -0.01104 -0.01007
O18 0.10217 0.03216 -0.02970
Mn1 -0.00652 0.02091 0.01694
Mn2 0.00000 0.00000 0.00000
Mn3 0.00652 -0.02091 -0.01694
Mn4 0.00000 0.00000 0.00000
Cu1 -0.05796 -0.00196 0.03874
Cu2 0.06036 -0.02007 -0.03994
Cu3 -0.06036 0.02007 0.03994
Cu4 0.05796 0.00196 -0.03874
Sn1 0.14288 0.05206 -0.09844
Sn2 -0.14288 -0.05206 0.09844
Sn3 -0.20373 0.08534 -0.02370
Sn4 0.20373 -0.08534 0.02370
```

For the strain xx, ε∞ xx has the slope (5.110269 − 4.970450)/0.02 = 6.9910. The slope of the inverse is −ε∞⁻¹ (slope) ε∞⁻¹. Here and for the indices, ε∞ is the unstrained one of the permittivity's run, from a mesh of 4×3×3, whose xx, yy, zz, yz, xz and xy are 5.0379, 4.4633, 4.6988, -0.2484, -0.0586, 0.0625. With the light's pairs xx, yy, zz, yz, xz and xy as rows and the strains as columns, and averaged over the symmetry, p with the atoms held is:

```
-0.275  -0.046  -0.064   0.033   0.008  -0.025
-0.085  -0.150  -0.044   0.055   0.028  -0.022
-0.107  -0.045  -0.167   0.048   0.023  -0.013
 0.009   0.025   0.029  -0.066   0.009   0.011
-0.005   0.004   0.008   0.005  -0.037  -0.033
-0.011  -0.001  -0.005   0.003  -0.021  -0.040
```

The strain's forces shift the atoms by the inverse of the force constants times those forces, and the Raman tensors turn the shifts into a further change of ε∞, 4π/V times their product. That adds:

```
 0.081   0.047   0.044  -0.022  -0.003   0.004
 0.094   0.077   0.065  -0.014  -0.032   0.014
 0.032   0.040   0.047  -0.020  -0.041   0.010
-0.007   0.015   0.011   0.002  -0.027   0.000
 0.015   0.013   0.016  -0.010  -0.006   0.012
-0.014  -0.004  -0.008   0.000  -0.005  -0.012
```

So the whole tensor is:

```
-0.194   0.002  -0.020   0.011   0.005  -0.021
 0.009  -0.072   0.021   0.041  -0.004  -0.008
-0.075  -0.005  -0.119   0.028  -0.018  -0.003
 0.002   0.040   0.040  -0.064  -0.018   0.011
 0.010   0.017   0.024  -0.004  -0.043  -0.021
-0.025  -0.005  -0.014   0.004  -0.025  -0.052
```

The strain xx was repeated from a mesh of 6×4×4, which returned these values of ε∞ for its two senses:

```
5.117389 4.486630 4.728367 -0.252853 -0.060068 0.065555
4.977187 4.451687 4.680282 -0.244620 -0.059809 0.058395
```

Its largest entry is p₁₁ = -0.194. The tests of the frequencies move the ions' part by up to 0.0004, and an error of 1% in every Raman tensor, half of the largest change that the finer mesh made in a tensor's square, by up to 0.0007. That repeat moves its column by up to 0.0013. In quadrature, and rounded up, that is ±0.002. The cutoff and the size of the strains weren't tested.

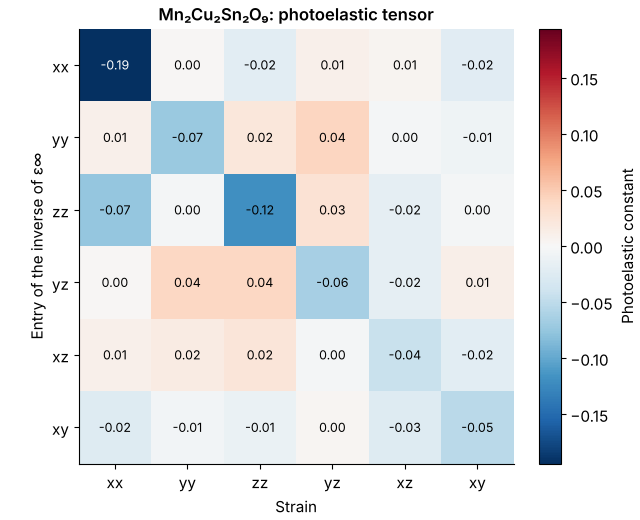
The photoelastic constants of polymorph F1 of Mn2Cu2Sn2O9, with the atoms free: the change of each entry of the inverse of ε∞ for each strain.

The same stresses and forces give the elastic constants in GPa, with the atoms free:

```
290.8  101.0  124.0   -1.4   -3.1   17.1
101.0  260.7  122.5  -10.6    6.6   14.7
124.0  122.5  266.1  -14.4   -7.1   -3.5
 -1.4  -10.6  -14.4   81.7    0.2   -1.2
 -3.1    6.6   -7.1    0.2   82.6   -4.9
 17.1   14.7   -3.5   -1.2   -4.9   64.9
```

Their inverse gives the strains for a pressure of 1 GPa as -0.1914, -0.2316, -0.1822, -0.0640, 0.0012, 0.0919%. Through p, ε∞ then changes by -0.00969, -0.00186 and -0.00808 along x, y and z, and over 2n that is -0.00216, -0.00044 and -0.00186 in the index for each GPa.

Sound bends light in proportion to n⁶p²/ρv³. The density ρ is 6184 kg/m³, and the speed v of a compression along each axis, taken as √(C/ρ) with that axis's own constant, is 6858, 6493 and 6560 m/s. With the light's polarisation as rows and the sound's direction as columns, the figures in 10⁻¹⁵ s³/kg are:

```
2.41  0.00  0.03
0.00  0.28  0.02
0.29  0.00  0.85
```

That leaves out the coupling to shear waves along an axis of low symmetry.

The error bars are numerical, and rounded up. They leave out the functional's own error, which is usually the larger, and all effects of temperature.

These are this log's own runs. The modes and the unstrained crystal's tensors are from those of the earlier logs, whose wall times name their builds.

```
Our DFT code, r²SCAN+rVV10+U with spin, the stress and forces of a strained cell: 30 atoms (P-1 at rest), 7×5×5 k-points, 500 eV, 30 s (median of 12 runs) on one NVIDIA H100 GPU
Our DFT code, HSE06 with spin, ε∞ of a strained cell: 30 atoms (P-1 at rest), 4×3×3 k-points, 500 eV, 8.1 min (median of 12 runs) on one NVIDIA H100 GPU
Our DFT code, HSE06 with spin, ε∞ of a strained cell, from a finer mesh: 30 atoms (P-1 at rest), 6×4×4 k-points, 500 eV, 16.1 min (median of 2 runs) on one NVIDIA H100 GPU
```
